# The vibrations of Sc2SnI8

The nominal charges in Sc2SnI8 are Sc +3, Sn +2 and I -1. These are the harmonic vibrations of its low states, in a learned interatomic potential.

## S1, at 0.0 meV/atom

Harmonic phonons, in a supercell of 66 atoms: the mean frequency is 3.00 THz and the highest 7.77 THz.
At Γ, in THz: 0.00 0.00 0.00 0.59 0.61 0.72 0.80 0.98 1.18 1.23 1.31 1.34 1.36 1.45 1.48 1.53 1.61 1.68 1.72 1.75 1.79 1.91 2.01 2.03 2.06 2.14 2.17 2.23 2.32 2.35 2.40 2.45 2.53 2.57 2.68 2.70 2.70 2.71 2.78 2.97 2.98 3.02 3.04 3.09 3.14 3.25 3.52 3.60 3.62 3.63 3.68 3.73 3.91 3.99 5.26 5.33 5.92 6.26 6.27 6.43 6.45 6.65 7.16 7.38 7.42 7.62
At the few wave vectors tested for instability, no mode lies below 0.3i THz.
The zero-point energy is 18.6 meV/atom. The vibrational free energy is -71.8 meV/atom at 300 K and -473.9 at 900 K, with entropies of 5.86 and 9.12 k per atom.

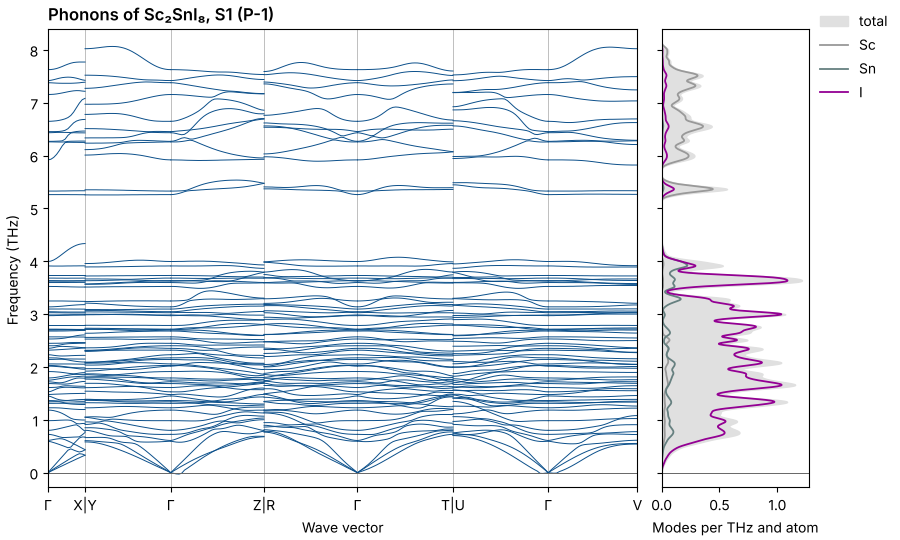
The phonon dispersion of S1, the lowest state, and its density of states by element, from finite displacements in a supercell of 704 atoms in the learned potential, with no splitting of longitudinal and transverse optical modes at Γ. No branch is imaginary by more than 0.1i THz. The top tenth of the frequency range, which ends near 8.1 THz, is 87% Sc by kinetic energy, and the lowest 15% of the modes are 84% I.

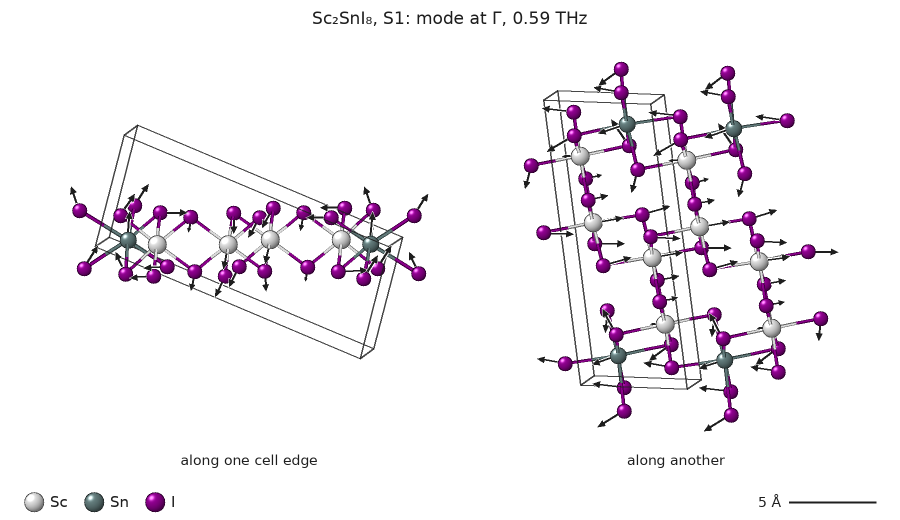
The lowest optical mode at Γ, in S1: 0.59 THz (20 cm⁻¹). By kinetic energy it is 82% I and 13% Sn. The arrows give the atoms' displacements, much enlarged and seen along two edges of the cell. Those under 15% of the largest are left out.

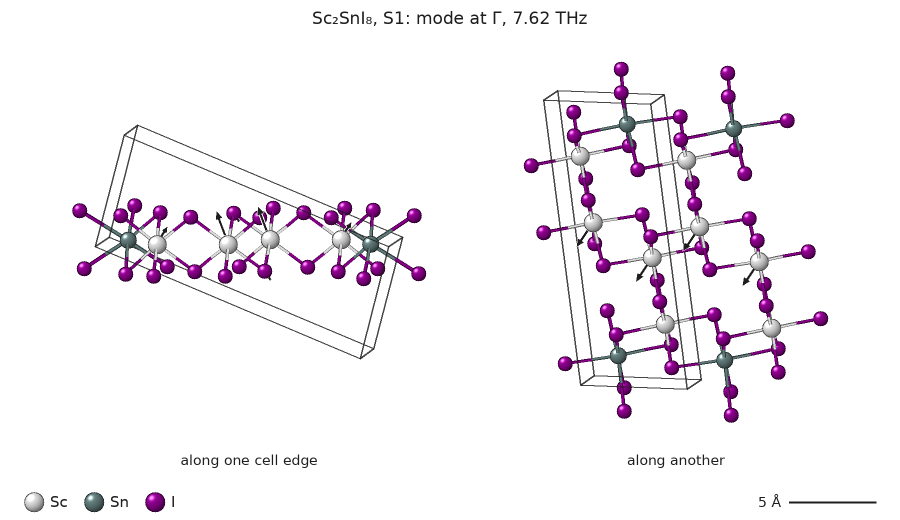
The highest mode at Γ, in S1: 7.62 THz (254 cm⁻¹). By kinetic energy it is 87% Sc and 13% I. The arrows give the atoms' displacements, much enlarged and seen along two edges of the cell. Those under 15% of the largest are left out.

## S2, at +1.4 meV/atom

Harmonic phonons, in a supercell of 88 atoms: the mean frequency is 3.00 THz and the highest 8.04 THz.
At the few wave vectors tested for instability, no mode lies below 0.3i THz.
The zero-point energy is 18.6 meV/atom. The vibrational free energy is -72.2 meV/atom at 300 K and -475.1 at 900 K, with entropies of 5.87 and 9.13 k per atom.

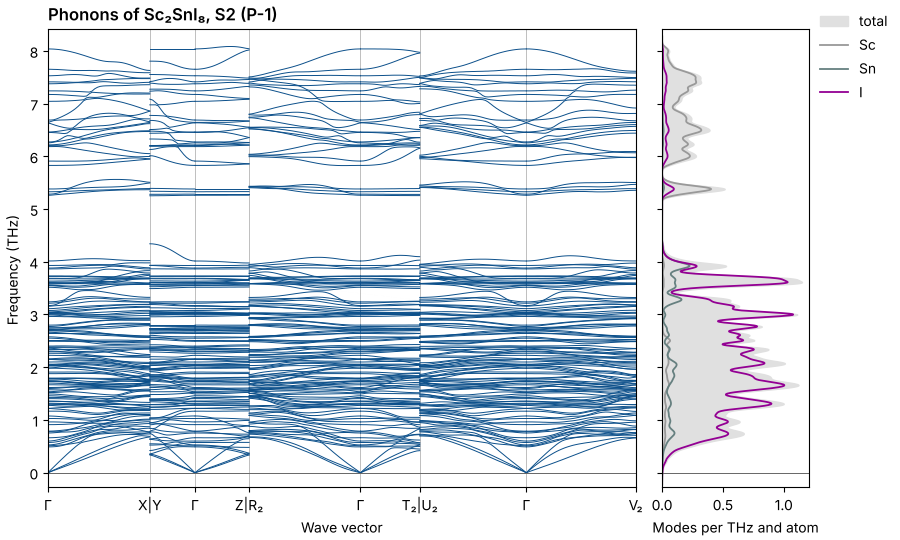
The phonon dispersion of S2, at +1.4 meV/atom, and its density of states by element, from finite displacements in a supercell of 704 atoms in the learned potential, with no splitting of longitudinal and transverse optical modes at Γ. No branch is imaginary. The top tenth of the frequency range, which ends near 8.1 THz, is 87% Sc by kinetic energy, and the lowest 15% of the modes are 84% I.

## S5, at +1.5 meV/atom

Harmonic phonons, in a supercell of 44 atoms: the mean frequency is 2.99 THz and the highest 7.71 THz.
At Γ, in THz: 0.00 0.00 0.00 0.43 0.63 0.66 0.78 0.97 1.19 1.22 1.30 1.35 1.35 1.41 1.49 1.53 1.59 1.69 1.73 1.75 1.82 1.85 2.00 2.01 2.04 2.07 2.13 2.19 2.26 2.30 2.34 2.35 2.50 2.53 2.68 2.71 2.76 2.77 2.81 3.01 3.03 3.03 3.04 3.11 3.17 3.24 3.51 3.57 3.61 3.61 3.68 3.72 3.88 3.99 5.28 5.38 5.92 6.15 6.18 6.48 6.49 6.66 7.19 7.38 7.43 7.65
This small supercell only interpolates most wave vectors, so imaginary modes in it are weak evidence of instability. They came out at q = (0.5, 0, 0.5), 0.73i THz.
On the mesh, 0.2% of the modes came out below 0.3i THz. Imaginary modes count as real in what follows.
The zero-point energy is 18.5 meV/atom. The vibrational free energy is -72.3 meV/atom at 300 K and -475.3 at 900 K, with entropies of 5.88 and 9.14 k per atom.

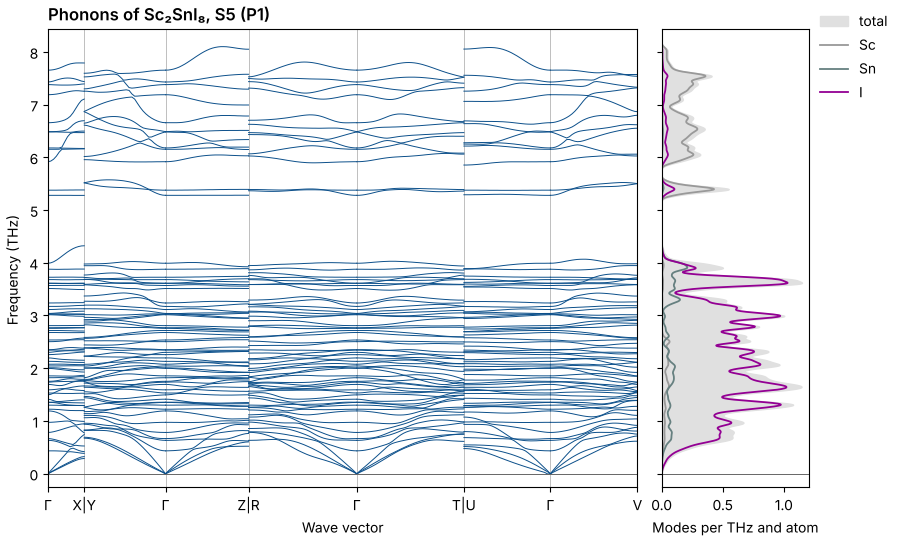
The phonon dispersion of S5, at +1.5 meV/atom, and its density of states by element, from finite displacements in a supercell of 704 atoms in the learned potential, with no splitting of longitudinal and transverse optical modes at Γ. No branch is imaginary. The search's smaller supercell had given 0.73i THz at q = (0.5, 0, 0.5), which this one doesn't bear out. The top tenth of the frequency range, which ends near 8.1 THz, is 87% Sc by kinetic energy, and the lowest 15% of the modes are 84% I.
